# Thermoelectric transport: Ca2Sn5I2O6, polymorph S2

The bands are VASP's, in r²SCAN, with a Hubbard U where the polymorph has one.

The nominal charges in Ca2Sn5I2O6 are Ca +2, Sn +2, I -1 and O -2.

## Thermoelectric transport in Ca2Sn5I2O6 (S2)

The values are those of state S2, which stands for the polymorph. The bands, and any rates of scattering, are those of the calculation of the carriers.

### From the bands alone

The Seebeck coefficient S is the mean entropy that a carrier takes with it, over its charge. It depends on how the time between collisions changes with energy, and not on its size, so with few carriers, all of one kind, the bands nearly settle it. Rigid bands are filled to each doping. Two simple models show how much it hangs on the scattering: one time for all carriers, and a rate in proportion to the density of states, as sound waves give. σ/τ is the conductivity for each second of that one time. A mean S is tr(σS)/tr σ, in which each direction counts by its conductivity, so off-diagonal terms can put it outside the three entries shown. The second model's rate can turn the sign of S, which is that model's doing and no prediction. Where heat excites about as many carriers as the doping gives, electrons and holes cancel in S, which then hangs on the gap and on the ratio of their times.

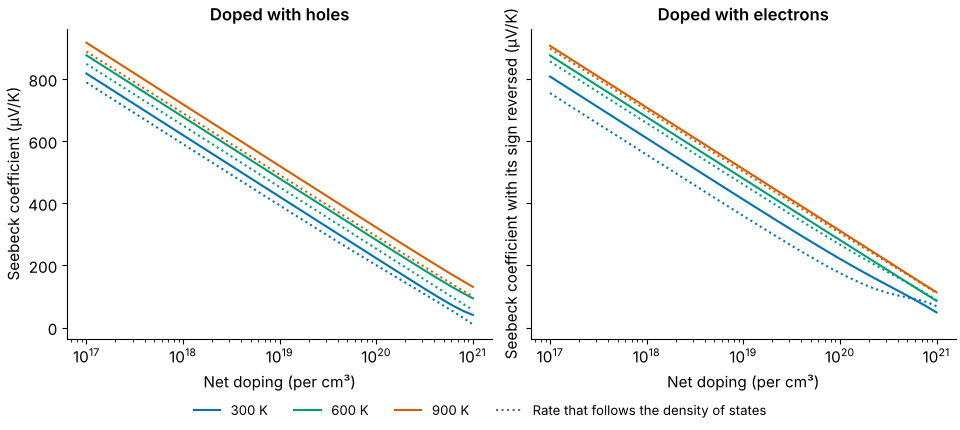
The Seebeck coefficient of Ca2Sn5I2O6 (S2) from its bands alone, for grains side by side. Solid lines give every carrier the same time between collisions, and dotted ones a rate of scattering in proportion to the density of states.

With holes, BoltzTraP2's sums give the following, with S in μV/K:

| T (K) | Net doping per cm³ | Fermi level into the band (eV) | S xx | S yy | S zz | Mean S | Mean S in the second model | σ/τ (S/(m s)) |
| --- | --- | --- | --- | --- | --- | --- | --- | --- |
| 300 | 10¹⁷ | −0.187 | +829 | +807 | +788 | +818 | +789 | 1.38×10¹⁵ |
| 300 | 3×10¹⁷ | −0.159 | +735 | +712 | +693 | +723 | +695 | 4.14×10¹⁵ |
| 300 | 10¹⁸ | −0.128 | +631 | +609 | +590 | +619 | +591 | 1.38×10¹⁶ |
| 300 | 3×10¹⁸ | −0.099 | +536 | +514 | +495 | +525 | +496 | 4.13×10¹⁶ |
| 300 | 10¹⁹ | −0.068 | +432 | +410 | +393 | +421 | +393 | 1.38×10¹⁷ |
| 300 | 3×10¹⁹ | −0.038 | +338 | +316 | +301 | +327 | +300 | 4.11×10¹⁷ |
| 300 | 10²⁰ | −0.002 | +233 | +215 | +209 | +223 | +201 | 1.35×10¹⁸ |
| 300 | 3×10²⁰ | +0.040 | +137 | +126 | +147 | +129 | +112 | 3.85×10¹⁸ |
| 300 | 10²¹ | +0.118 | +34 | +60 | +110 | +41 | +10 | 9.25×10¹⁸ |
| 600 | 10¹⁷ | −0.428 | +879 | +882 | +913 | +877 | +849 | 1.03×10¹⁵ |
| 600 | 3×10¹⁷ | −0.371 | +784 | +787 | +819 | +782 | +754 | 3.10×10¹⁵ |
| 600 | 10¹⁸ | −0.309 | +681 | +683 | +715 | +678 | +650 | 1.03×10¹⁶ |
| 600 | 3×10¹⁸ | −0.252 | +586 | +589 | +621 | +584 | +556 | 3.09×10¹⁶ |
| 600 | 10¹⁹ | −0.189 | +482 | +485 | +517 | +480 | +452 | 1.03×10¹⁷ |
| 600 | 3×10¹⁹ | −0.132 | +387 | +391 | +424 | +385 | +357 | 3.07×10¹⁷ |
| 600 | 10²⁰ | −0.066 | +283 | +288 | +324 | +282 | +254 | 1.00×10¹⁸ |
| 600 | 3×10²⁰ | 0.000 | +188 | +197 | +238 | +188 | +159 | 2.81×10¹⁸ |
| 600 | 10²¹ | +0.092 | +89 | +108 | +147 | +94 | +57 | 7.25×10¹⁸ |
| 900 | 10¹⁷ | −0.692 | +915 | +925 | +962 | +917 | +889 | 7.51×10¹⁴ |
| 900 | 3×10¹⁷ | −0.607 | +821 | +830 | +868 | +822 | +794 | 2.25×10¹⁵ |
| 900 | 10¹⁸ | −0.513 | +717 | +727 | +764 | +719 | +690 | 7.50×10¹⁵ |
| 900 | 3×10¹⁸ | −0.428 | +622 | +632 | +669 | +624 | +595 | 2.25×10¹⁶ |
| 900 | 10¹⁹ | −0.334 | +519 | +528 | +566 | +520 | +492 | 7.49×10¹⁶ |
| 900 | 3×10¹⁹ | −0.249 | +424 | +434 | +471 | +426 | +397 | 2.23×10¹⁷ |
| 900 | 10²⁰ | −0.153 | +320 | +331 | +369 | +322 | +294 | 7.30×10¹⁷ |
| 900 | 3×10²⁰ | −0.061 | +226 | +238 | +276 | +229 | +199 | 2.07×10¹⁸ |
| 900 | 10²¹ | +0.055 | +126 | +140 | +176 | +131 | +100 | 5.70×10¹⁸ |

With four different tenths of the k-points left out of the fit, the mean S at 300 K and 10¹⁹ holes per cm³ is +420.6, +421.0, +420.8 and +420.8.

With electrons, BoltzTraP2's sums give the following, with S in μV/K:

| T (K) | Net doping per cm³ | Fermi level into the band (eV) | S xx | S yy | S zz | Mean S | Mean S in the second model | σ/τ (S/(m s)) |
| --- | --- | --- | --- | --- | --- | --- | --- | --- |
| 300 | 10¹⁷ | −0.181 | −812 | −796 | −826 | −808 | −755 | 1.71×10¹⁵ |
| 300 | 3×10¹⁷ | −0.153 | −717 | −701 | −731 | −713 | −660 | 5.12×10¹⁵ |
| 300 | 10¹⁸ | −0.122 | −613 | −597 | −628 | −610 | −556 | 1.71×10¹⁶ |
| 300 | 3×10¹⁸ | −0.093 | −519 | −503 | −533 | −515 | −462 | 5.11×10¹⁶ |
| 300 | 10¹⁹ | −0.061 | −416 | −399 | −430 | −412 | −359 | 1.70×10¹⁷ |
| 300 | 3×10¹⁹ | −0.031 | −323 | −306 | −336 | −319 | −268 | 5.07×10¹⁷ |
| 300 | 10²⁰ | +0.005 | −224 | −207 | −236 | −221 | −175 | 1.65×10¹⁸ |
| 300 | 3×10²⁰ | +0.048 | −140 | −126 | −148 | −139 | −113 | 4.67×10¹⁸ |
| 300 | 10²¹ | +0.126 | −49 | −52 | −48 | −49 | −69 | 1.31×10¹⁹ |
| 600 | 10¹⁷ | −0.416 | −875 | −869 | −883 | −876 | −857 | 1.44×10¹⁵ |
| 600 | 3×10¹⁷ | −0.360 | −780 | −774 | −789 | −782 | −762 | 4.32×10¹⁵ |
| 600 | 10¹⁸ | −0.297 | −676 | −670 | −685 | −678 | −658 | 1.44×10¹⁶ |
| 600 | 3×10¹⁸ | −0.240 | −581 | −576 | −590 | −583 | −564 | 4.32×10¹⁶ |
| 600 | 10¹⁹ | −0.178 | −478 | −472 | −486 | −479 | −460 | 1.44×10¹⁷ |
| 600 | 3×10¹⁹ | −0.120 | −383 | −378 | −392 | −385 | −367 | 4.29×10¹⁷ |
| 600 | 10²⁰ | −0.053 | −280 | −275 | −288 | −282 | −267 | 1.41×10¹⁸ |
| 600 | 3×10²⁰ | +0.015 | −185 | −184 | −192 | −188 | −182 | 4.07×10¹⁸ |
| 600 | 10²¹ | +0.122 | −78 | −88 | −88 | −86 | −88 | 1.17×10¹⁹ |
| 900 | 10¹⁷ | −0.667 | −900 | −904 | −911 | −907 | −898 | 1.26×10¹⁵ |
| 900 | 3×10¹⁷ | −0.582 | −805 | −809 | −817 | −812 | −804 | 3.78×10¹⁵ |
| 900 | 10¹⁸ | −0.488 | −702 | −705 | −713 | −709 | −700 | 1.26×10¹⁶ |
| 900 | 3×10¹⁸ | −0.403 | −607 | −611 | −618 | −614 | −605 | 3.78×10¹⁶ |
| 900 | 10¹⁹ | −0.309 | −503 | −507 | −515 | −510 | −502 | 1.26×10¹⁷ |
| 900 | 3×10¹⁹ | −0.223 | −408 | −412 | −420 | −416 | −407 | 3.77×10¹⁷ |
| 900 | 10²⁰ | −0.126 | −304 | −309 | −316 | −312 | −305 | 1.24×10¹⁸ |
| 900 | 3×10²⁰ | −0.029 | −208 | −215 | −220 | −217 | −212 | 3.60×10¹⁸ |
| 900 | 10²¹ | +0.107 | −100 | −114 | −117 | −113 | −111 | 1.06×10¹⁹ |

With four different tenths of the k-points left out of the fit, the mean S at 300 K and 10¹⁹ electrons per cm³ is −412.8, −412.8, −412.2 and −412.0.

### Limits

The error bar on a Seebeck coefficient from the bands alone is its largest change when a tenth of the k-points is left out of the fit. That covers the sampling alone, and not the functional or the model. Along (−0.19, 0.98, 0.02) and (0.01, −0.01, 1.00) the holes' mass is over 3, so their motion that way would be by hopping, and band transport's values along it aren't to be believed. Along (0.20, 0.94, 0.26) the electrons' mass is over 3, so their motion that way would be by hopping, and band transport's values along it aren't to be believed. Spin–orbit coupling is left out of S2, though heavy elements make up much of a band edge in the run that relaxed the cell, so that side's mass is uncertain. No power factor is given. It would need the static permittivity and the elastic constants of this cell from DFT. The bands are taken as rigid, and as they are at 0 K. Whether the crystal can be doped so far, or survives these temperatures, isn't decided here.
